# Growing a film: the amorphous limit and substrates: Ca3Sc2P4O16, polymorph F1

The nominal charges in Ca3Sc2P4O16 are Ca +2, Sc +3, P +5 and O -2.

Five copies of S1, of 100 atoms each, were melted in the learned potential at 4000 K, which is superheated and no melting point, and held there for 8 ps. Each liquid was relaxed as it stood, and also cooled from 3000 to 800 K at 68.8 K/ps and then relaxed.

To melt it, the crystal was expanded and heated in steps. The slowest element's mean square displacement in each step, as the median of the five, and then in each held liquid over its second half:
```
1200 K  0.21 Å²
1600 K  0.24 Å²
2000 K  0.34 Å²
2500 K  0.56 Å²
3200 K  2.98 Å²
4000 K  7.75 Å²
in the liquids: 16.5 14.7 13.2 6.9 20.8 Å²
```

Energies in meV/atom at 0 K. Strongest Bragg peak (S1 has 0.41; above 0.5 not counted as a glass, a test that a recrystallised sample would pass here). Share of the nominal anions bonded to another one.
```
melt  quench   E - E(S1)  V/V(S1)  Bragg peak  paired anions
   1  at once     +123.8     1.04        0.14           0.00
   2  at once     +151.8     1.15        0.16           0.00
   3  at once     +126.8     1.04        0.13           0.00
   4  at once     +146.0     1.07        0.14           0.00
   5  at once     +220.3     1.06        0.14           0.00
   1  cooled      +111.3     1.02        0.21           0.00
   2  cooled       +77.4     1.03        0.21           0.00
   3  cooled       +99.4     1.00        0.16           0.00
   4  cooled      +128.9     1.07        0.20           0.00
   5  cooled      +124.5     1.03        0.15           0.00
at once: 5 glasses, lowest +123.8, mean +153.7, standard deviation 39.1
cooled: 5 glasses, lowest +77.4, mean +108.3, standard deviation 20.8
```

The samples are small and were cooled in picoseconds, so a real amorphous film would lie lower, and the limit is an upper bound. The standard deviation is between melts, and leaves out the error of the potential. Only lattices were compared, with nothing calculated of the interface or of reactions at it. Matches in large cells often arise by chance.

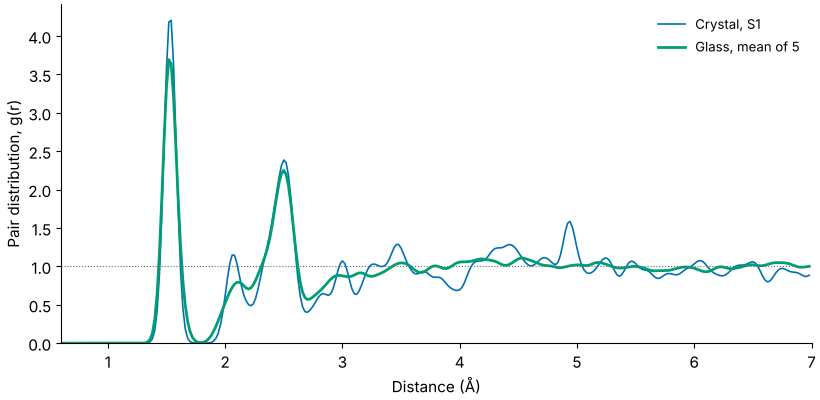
The pair distribution of all atoms in S1 and in the cooled glasses, broadened by 0.05 Å.

Each close polymorph's matches follow. Planes are indexed in the conventional cell on the first line, and a positive strain stretches the film.

```
F1: P1, a b c 4.920 8.593 14.989, angles 85.8 89.6 86.9, from DFT, at this ordering's positions with shared sites taken as one
substrate  face        film plane  cells, film:substrate  area (Å²)  film's strains (%)
Pt         (1 1 1)     (0 1 1)                      1:12       80.2  +0.19 -2.69
Au         (1 1 1)     (0 1 -1)                     1:12       87.5  +2.68 -2.74
MgAl2O4    (1 1 1)     (0 0 1)                       2:3       84.5  +2.82 -2.68
Cu         (1 1 1)     (0 1 -1)                     1:16       87.8  +2.90 -2.54
substrates that match: 4 of 29
```

```
F2: P1, a b c 4.956 8.665 14.813, angles 94.6 90.1 92.2, from DFT, at this ordering's positions with shared sites taken as one
substrate  face        film plane  cells, film:substrate  area (Å²)  film's strains (%)
Au         (1 1 1)     (0 1 0)                      1:10       72.9  +1.40 -2.07
Cu         (1 1 1)     (0 1 1)                      1:16       87.8  +1.85 -1.94
Pt         (1 1 1)     (0 0 1)                      2:13       86.9  +2.67 -1.40
MgAl2O4    (1 1 1)     (0 0 1)                       2:3       84.5  +1.24 -2.77
substrates that match: 4 of 29
```

```
F3: P1, a b c 4.874 8.643 8.752, angles 116.4 95.6 102.3, from DFT, at this ordering's positions with shared sites taken as one
substrate  face        film plane  cells, film:substrate  area (Å²)  film's strains (%)
MgO        (1 1 1)     (1 -1 0)                      1:9       68.3  +1.52 -2.22
LiNbO3     (0 0 0 1)   (1 -1 0)                      1:3       68.0  +1.28 -2.46
ZnO        (0 0 0 1)   (0 0 1)                       2:9       81.4  +0.73 -1.86
substrates that match: 3 of 29
```

```
S9: P1, a b c 6.426 6.548 15.538, angles 87.6 85.4 79.0, from DFT
substrate  face        film plane  cells, film:substrate  area (Å²)  film's strains (%)
CaF2       (1 1 0)     (0 0 1)                       2:4       82.9  +1.66 -1.35
Si         (1 1 0)     (0 0 1)                       2:4       83.5  +2.07 -0.95
Cu         (1 1 1)     (0 0 1)                      2:15       82.4  +1.78 -2.07
GaP        (1 1 0)     (0 0 1)                       2:4       83.7  +2.16 -0.87
ZnO        (0 0 0 1)   (0 1 1)                      1:12      108.5  +1.06 +0.55
LiF        (0 0 1)     (0 1 0)                      1:12       94.9  -2.13 -2.57
substrates that match: 6 of 29
```

```
S16: P1, a b c 8.688 9.087 9.950, angles 104.2 107.2 111.8, from DFT
substrate  face        film plane  cells, film:substrate  area (Å²)  film's strains (%)
Pt         (1 1 1)     (1 -1 0)                     1:13       86.9  +1.18 -1.22
Au         (1 1 1)     (1 -1 0)                     1:12       87.5  +1.52 -0.88
Cu         (1 1 1)     (1 -1 0)                     1:16       87.8  +1.73 -0.67
CaF2       (1 1 1)     (1 -1 0)                      1:7       88.8  +2.29 -0.13
MgAl2O4    (1 1 1)     (1 -1 0)                      1:3       84.5  -0.23 -2.59
LiF        (0 0 1)     (1 0 0)                      1:11       87.0  +1.93 -2.63
substrates that match: 8 of 29, the first 6 shown
```

```
S20: P1, a b c 5.062 8.505 15.081, angles 90.6 92.4 92.6, from DFT
substrate  face        film plane  cells, film:substrate  area (Å²)  film's strains (%)
Cu         (1 1 1)     (0 1 1)                      1:16       87.8  +0.68 -0.92
Au         (1 1 1)     (0 1 1)                      1:12       87.5  +0.47 -1.12
MgO        (1 1 0)     (0 1 -1)                      1:7       86.8  +2.32 -2.63
LiNbO3     (0 0 0 1)   (0 1 1)                       1:4       90.6  +2.27 +0.65
substrates that match: 4 of 29
```

```
S19: P1, a b c 5.076 8.318 15.072, angles 93.7 91.3 92.4, from DFT
substrate  face        film plane  cells, film:substrate  area (Å²)  film's strains (%)
Cu         (1 1 1)     (0 1 1)                      1:16       87.8  -0.79 -1.31
Au         (1 1 1)     (0 1 1)                      1:12       87.5  -0.99 -1.52
MgO        (1 1 1)     (0 1 0)                      1:10       75.9  +1.41 -2.15
LiNbO3     (0 0 0 1)   (0 1 1)                       1:4       90.6  +0.78 +0.25
substrates that match: 4 of 29
```

```
S23: P1, a b c 8.721 9.014 9.979, angles 104.0 107.6 111.6, from DFT
substrate  face        film plane  cells, film:substrate  area (Å²)  film's strains (%)
Pt         (1 1 1)     (1 -1 0)                     1:13       86.9  +1.04 -1.30
Au         (1 1 1)     (1 -1 0)                     1:12       87.5  +1.39 -0.96
Cu         (1 1 1)     (1 -1 0)                     1:16       87.8  +1.60 -0.76
LiF        (0 0 1)     (1 0 0)                      1:11       87.0  +1.76 -2.07
CaF2       (1 1 1)     (1 -1 0)                      1:7       88.8  +2.15 -0.22
Si         (1 1 1)     (1 -1 0)                      1:7       89.5  +2.56 +0.18
substrates that match: 8 of 29, the first 6 shown
```

```
S25: P1, a b c 5.075 8.540 15.095, angles 83.6 88.6 90.0, from DFT
substrate  face        film plane  cells, film:substrate  area (Å²)  film's strains (%)
Au         (1 1 1)     (0 0 1)                       1:6       43.7  +1.92 -0.99
Cu         (1 1 1)     (0 0 1)                       1:8       43.9  +2.13 -0.78
Pt         (1 1 1)     (0 0 1)                      2:13       86.9  +1.57 -1.33
MgO        (1 1 1)     (0 1 0)                      1:10       75.9  +1.48 -2.35
CaF2       (1 1 1)     (0 0 1)                       2:7       88.8  +2.69 -0.24
MgAl2O4    (1 1 1)     (0 0 1)                       2:3       84.5  +0.16 -2.70
substrates that match: 7 of 29, the first 6 shown
```

Those substrates' conventional cells, in Å, as relaxed in r²SCAN+rVV10:
```
Pt       Fm-3m     3.929 3.929 3.929
Au       Fm-3m     4.103 4.103 4.103
MgAl2O4  Fd-3m     8.064 8.064 8.064
Cu       Fm-3m     3.561 3.561 3.561
MgO      Fm-3m     4.187 4.187 4.187
LiNbO3   R3c       5.115 5.115 13.844
ZnO      P6_3mc    3.231 3.231 5.201
CaF2     Fm-3m     5.413 5.413 5.413
Si       Fd-3m     5.434 5.434 5.434
GaP      F-43m     5.439 5.439 5.439
LiF      Fm-3m     3.977 3.977 3.977
```
